# Absorption with the atoms in motion: Ba12Mg7Be2As6Cl24, polymorph F1

The nominal charges in Ba12Mg7Be2As6Cl24 are Ba +2, Mg +2, Be +2, As -3 and Cl -1.

## Absorption with the atoms in motion, of Ba12Mg7Be2As6Cl24 in polymorph F1

Structure: F1-1 (P1), 51 atoms; these results are for that ordering alone

Displacing a supercell's atoms lets light drive transitions that the static crystal forbids, by momentum or by symmetry, and it shifts and smears the allowed ones. So the independent-particle spectrum of the main supercell of 51 atoms, from the calculation of the gap against temperature, is compared at rest and as displaced for 300 K. Each is VASP's, in r²SCAN+rVV10 at the held density, on a 4×3×2 mesh of 12 distinct wave vectors, with Gaussians of 0.1 eV. It is used up to 4.59 eV, within which the empty bands cover every transition. The density comes from one wave vector and the mesh need not have the crystal's symmetry, so directions that should be alike can differ a little.

### At rest

The least gap on the mesh is 2.1960 eV. VASP printed these diagonal components:

```
  frequency dependent IMAGINARY DIELECTRIC FUNCTION (independent particle, no local field effects) density-density
     E(ev)      X         Y         Z
    1.500000    0.000000    0.000000    0.000000
    1.600000    0.000000    0.000000    0.000000
    1.700000    0.000000    0.000000    0.000000
    1.800000    0.000000    0.000000    0.000000
    1.900000    0.000000    0.000000    0.000000
    2.000000    0.000013    0.000054    0.000001
    2.100000    0.000851    0.003417    0.000043
    2.200000    0.007306    0.029316    0.000372
    2.300000    0.010727    0.041334    0.000504
    2.400000    0.042886    0.173829    0.001450
    2.500000    0.136284    0.555737    0.005282
    2.600000    0.375716    0.416744    0.015912
    2.700000    0.953040    0.573772    0.030523
    2.800000    1.526587    1.136247    0.052340
    2.900000    1.644566    1.480878    0.098016
    3.000000    1.478119    1.656777    0.095164
    3.100000    3.221167    1.226051    0.097362
    3.200000    3.928052    1.432043    0.148317
    3.300000    3.109635    2.222222    0.183340
    3.400000    2.518333    2.565268    0.190839
    3.500000    2.400290    2.997421    0.199050
    3.600000    3.246043    3.132108    0.298418
    3.700000    3.369627    2.764343    0.371105
    3.800000    2.292402    3.081648    0.488628
    3.900000    2.496320    3.862171    0.656946
    4.000000    3.133750    3.816485    1.015737
    4.100000    3.102325    3.429552    1.222929
    4.200000    3.119416    3.278407    1.389499
    4.300000    2.907900    3.631191    1.968678
    4.400000    2.969535    3.443191    2.077144
    4.500000    2.901852    3.371117    2.173564
```

### At 300 K, pattern 1, forward

The least gap on the mesh is 1.9714 eV. VASP printed these diagonal components:

```
  frequency dependent IMAGINARY DIELECTRIC FUNCTION (independent particle, no local field effects) density-density
     E(ev)      X         Y         Z
    1.500000    0.000000    0.000000    0.000000
    1.600000    0.000000    0.000000    0.000000
    1.700000    0.000001    0.000001    0.000000
    1.800000    0.000177    0.000214    0.000001
    1.900000    0.008206    0.009943    0.000064
    2.000000    0.051898    0.065620    0.000403
    2.100000    0.053844    0.158851    0.000437
    2.200000    0.094787    0.517094    0.001056
    2.300000    0.170007    0.383515    0.002449
    2.400000    0.094991    0.139102    0.005185
    2.500000    0.228647    0.321247    0.014445
    2.600000    0.901000    0.792212    0.028649
    2.700000    1.647723    1.290367    0.041271
    2.800000    2.009814    1.340394    0.070797
    2.900000    2.420246    1.238674    0.110522
    3.000000    3.591581    1.223562    0.146374
    3.100000    3.497716    1.355191    0.134531
    3.200000    3.118368    1.550738    0.165071
    3.300000    2.463561    2.524759    0.206149
    3.400000    2.672761    3.158378    0.235986
    3.500000    2.995705    2.842512    0.295821
    3.600000    2.999290    3.183421    0.411493
    3.700000    2.850375    3.020662    0.465624
    3.800000    2.914656    2.942156    0.663074
    3.900000    3.045844    3.250395    0.932127
    4.000000    3.042118    3.449675    1.205303
    4.100000    2.829394    3.841182    1.421026
    4.200000    2.710071    3.900198    1.688101
    4.300000    2.663964    3.739493    1.939310
    4.400000    2.790855    3.636031    2.207201
    4.500000    2.939112    3.765801    2.471274
```

### At 300 K, pattern 1, reversed

The least gap on the mesh is 2.1154 eV. VASP printed these diagonal components:

```
  frequency dependent IMAGINARY DIELECTRIC FUNCTION (independent particle, no local field effects) density-density
     E(ev)      X         Y         Z
    1.500000    0.000000    0.000000    0.000000
    1.600000    0.000000    0.000000    0.000000
    1.700000    0.000000    0.000000    0.000000
    1.800000    0.000000    0.000000    0.000000
    1.900000    0.000003    0.000002    0.000000
    2.000000    0.000296    0.000230    0.000012
    2.100000    0.004011    0.003161    0.000161
    2.200000    0.010453    0.011016    0.000543
    2.300000    0.049225    0.074578    0.003403
    2.400000    0.242195    0.326770    0.013610
    2.500000    0.834930    0.674491    0.033514
    2.600000    1.029434    0.560380    0.030491
    2.700000    1.109866    0.718985    0.022956
    2.800000    1.014548    1.267444    0.053113
    2.900000    1.268391    1.605318    0.102320
    3.000000    2.622200    1.923702    0.181074
    3.100000    3.549040    2.093043    0.166767
    3.200000    3.259185    2.126835    0.220756
    3.300000    2.673637    2.297617    0.258637
    3.400000    2.260315    2.602511    0.184262
    3.500000    2.804763    3.261471    0.289418
    3.600000    2.790473    3.074091    0.377487
    3.700000    2.437758    3.090246    0.497211
    3.800000    2.859557    3.180384    0.780968
    3.900000    2.964838    3.249462    1.092350
    4.000000    2.460416    3.343830    1.229876
    4.100000    2.525573    3.451277    1.508691
    4.200000    3.144864    3.377660    1.777683
    4.300000    3.324649    3.529402    1.954792
    4.400000    2.867612    3.397854    2.111820
    4.500000    2.737742    3.093974    2.137105
```

### At 300 K, pattern 2, forward

The least gap on the mesh is 2.1789 eV. VASP printed these diagonal components:

```
  frequency dependent IMAGINARY DIELECTRIC FUNCTION (independent particle, no local field effects) density-density
     E(ev)      X         Y         Z
    1.500000    0.000000    0.000000    0.000000
    1.600000    0.000000    0.000000    0.000000
    1.700000    0.000000    0.000000    0.000000
    1.800000    0.000000    0.000000    0.000000
    1.900000    0.000000    0.000000    0.000000
    2.000000    0.000004    0.000002    0.000000
    2.100000    0.000492    0.000220    0.000053
    2.200000    0.008236    0.004207    0.000882
    2.300000    0.040535    0.039658    0.003913
    2.400000    0.198966    0.263572    0.014458
    2.500000    0.569465    0.588138    0.024343
    2.600000    0.825395    0.582200    0.020919
    2.700000    0.943921    0.659878    0.028710
    2.800000    1.037788    0.675554    0.059049
    2.900000    1.511543    0.999919    0.149182
    3.000000    1.945588    1.453629    0.175234
    3.100000    2.720969    2.159205    0.201114
    3.200000    2.665817    2.627911    0.243857
    3.300000    2.260510    2.359128    0.203310
    3.400000    3.218092    2.193562    0.264561
    3.500000    3.143962    2.760438    0.357156
    3.600000    2.981700    3.120212    0.408591
    3.700000    3.098621    3.154212    0.508421
    3.800000    2.984257    3.288824    0.683297
    3.900000    2.866541    3.303060    0.828225
    4.000000    2.900699    3.014306    1.140122
    4.100000    3.531454    3.112645    1.368083
    4.200000    3.756403    3.366625    1.532214
    4.300000    3.184909    3.421996    1.938429
    4.400000    3.141291    3.763118    2.503682
    4.500000    3.428093    3.595958    2.572058
```

### At 300 K, pattern 2, reversed

The least gap on the mesh is 2.0008 eV. VASP printed these diagonal components:

```
  frequency dependent IMAGINARY DIELECTRIC FUNCTION (independent particle, no local field effects) density-density
     E(ev)      X         Y         Z
    1.500000    0.000000    0.000000    0.000000
    1.600000    0.000000    0.000000    0.000000
    1.700000    0.000000    0.000000    0.000000
    1.800000    0.000020    0.000034    0.000001
    1.900000    0.001640    0.002753    0.000046
    2.000000    0.017931    0.030410    0.000499
    2.100000    0.030159    0.073818    0.000825
    2.200000    0.066276    0.322843    0.001363
    2.300000    0.160184    0.491770    0.003277
    2.400000    0.111494    0.263350    0.005206
    2.500000    0.176340    0.378573    0.008974
    2.600000    0.756696    0.607121    0.024611
    2.700000    1.267739    1.140798    0.049323
    2.800000    2.114777    1.651251    0.089739
    2.900000    3.227390    0.982751    0.093268
    3.000000    3.507634    0.912955    0.113225
    3.100000    3.409432    1.332604    0.115753
    3.200000    3.242826    2.315078    0.104437
    3.300000    2.628658    2.884662    0.138868
    3.400000    3.487493    2.845348    0.235427
    3.500000    3.409043    2.744192    0.305758
    3.600000    2.509577    3.286934    0.346044
    3.700000    1.849613    3.219948    0.394874
    3.800000    2.348307    3.613934    0.637159
    3.900000    2.513947    3.981791    0.859999
    4.000000    2.394403    3.988295    1.097937
    4.100000    2.473507    3.525051    1.400155
    4.200000    2.735917    3.518047    1.682585
    4.300000    2.720639    3.795867    2.098394
    4.400000    2.476280    3.709548    2.321559
    4.500000    2.528460    3.611900    2.462435
```

### The onset and the weight

VASP's data file has the same curves more finely. Averaged over the three directions, over steps of 0.02 eV, and over each pair of arrangements, they are:

```
E (eV), at rest, pattern 1, pattern 2
1.80 0.0000 0.0001 0.0000
1.82 0.0000 0.0002 0.0000
1.84 0.0000 0.0004 0.0001
1.86 0.0000 0.0008 0.0002
1.88 0.0000 0.0017 0.0004
1.90 0.0000 0.0031 0.0008
1.92 0.0000 0.0052 0.0014
1.94 0.0000 0.0081 0.0025
1.96 0.0000 0.0117 0.0040
1.98 0.0000 0.0158 0.0059
2.00 0.0000 0.0197 0.0081
2.02 0.0001 0.0232 0.0104
2.04 0.0002 0.0260 0.0125
2.06 0.0004 0.0285 0.0142
2.08 0.0007 0.0318 0.0157
2.10 0.0015 0.0369 0.0177
2.12 0.0026 0.0453 0.0211
2.14 0.0044 0.0575 0.0271
2.16 0.0067 0.0729 0.0368
2.18 0.0094 0.0898 0.0505
2.20 0.0123 0.1056 0.0674
2.22 0.0149 0.1178 0.0856
2.24 0.0167 0.1245 0.1023
2.26 0.0176 0.1252 0.1149
2.28 0.0176 0.1209 0.1217
2.30 0.0176 0.1139 0.1230
2.32 0.0188 0.1070 0.1209
2.34 0.0230 0.1033 0.1187
2.36 0.0323 0.1059 0.1202
2.38 0.0487 0.1168 0.1280
2.40 0.0732 0.1376 0.1433
2.42 0.1050 0.1685 0.1655
2.44 0.1415 0.2083 0.1931
2.46 0.1781 0.2544 0.2242
2.48 0.2096 0.3031 0.2571
2.50 0.2318 0.3510 0.2910
2.52 0.2435 0.3955 0.3257
2.54 0.2475 0.4362 0.3610
2.56 0.2490 0.4747 0.3970
2.58 0.2548 0.5141 0.4332
2.60 0.2702 0.5574 0.4695
2.62 0.2983 0.6057 0.5059
2.64 0.3390 0.6580 0.5435
2.66 0.3908 0.7109 0.5843
2.68 0.4516 0.7607 0.6301
2.70 0.5195 0.8048 0.6820
2.72 0.5933 0.8427 0.7389
2.74 0.6715 0.8758 0.7970
2.76 0.7520 0.9058 0.8515
2.78 0.8311 0.9336 0.8986
2.80 0.9044 0.9592 0.9377
2.82 0.9674 0.9827 0.9721
2.84 1.0163 1.0057 1.0077
2.86 1.0496 1.0328 1.0504
2.88 1.0679 1.0706 1.1023
2.90 1.0740 1.1256 1.1607
2.92 1.0718 1.2013 1.2187
2.94 1.0659 1.2963 1.2687
2.96 1.0608 1.4037 1.3059
2.98 1.0625 1.5132 1.3313
3.00 1.0781 1.6136 1.3517
3.02 1.1156 1.6959 1.3773
3.04 1.1813 1.7549 1.4181
3.06 1.2755 1.7895 1.4800
3.08 1.3912 1.8024 1.5621
3.10 1.5143 1.7988 1.6564
3.12 1.6281 1.7854 1.7494
3.14 1.7194 1.7688 1.8257
3.16 1.7821 1.7542 1.8729
3.18 1.8183 1.7446 1.8851
3.20 1.8355 1.7404 1.8653
3.22 1.8423 1.7400 1.8244
3.24 1.8449 1.7409 1.7780
3.26 1.8457 1.7409 1.7425
3.28 1.8440 1.7393 1.7304
3.30 1.8380 1.7376 1.7476
3.32 1.8263 1.7394 1.7922
3.34 1.8095 1.7494 1.8556
3.36 1.7900 1.7714 1.9256
3.38 1.7717 1.8066 1.9897
3.40 1.7587 1.8528 2.0396
3.42 1.7543 1.9051 2.0727
3.44 1.7609 1.9579 2.0917
3.46 1.7807 2.0064 2.1025
3.48 1.8156 2.0477 2.1110
3.50 1.8666 2.0811 2.1201
3.52 1.9326 2.1070 2.1293
3.54 2.0095 2.1256 2.1354
3.56 2.0897 2.1370 2.1350
3.58 2.1641 2.1414 2.1258
3.60 2.2242 2.1390 2.1085
3.62 2.2635 2.1302 2.0858
3.64 2.2780 2.1157 2.0624
3.66 2.2658 2.0970 2.0435
3.68 2.2275 2.0770 2.0342
3.70 2.1675 2.0610 2.0386
3.72 2.0954 2.0558 2.0592
3.74 2.0249 2.0683 2.0958
3.76 1.9711 2.1022 2.1452
3.78 1.9464 2.1563 2.2020
3.80 1.9563 2.2236 2.2588
3.82 1.9991 2.2932 2.3088
3.84 2.0675 2.3534 2.3470
3.86 2.1521 2.3959 2.3720
3.88 2.2445 2.4176 2.3857
3.90 2.3382 2.4219 2.3921
3.92 2.4282 2.4164 2.3956
3.94 2.5096 2.4108 2.3995
3.96 2.5772 2.4133 2.4050
3.98 2.6261 2.4285 2.4126
4.00 2.6540 2.4557 2.4229
4.02 2.6615 2.4901 2.4371
4.04 2.6525 2.5249 2.4574
4.06 2.6331 2.5547 2.4861
4.08 2.6090 2.5776 2.5237
4.10 2.5852 2.5963 2.5687
4.12 2.5655 2.6161 2.6173
4.14 2.5534 2.6426 2.6647
4.16 2.5526 2.6781 2.7064
4.18 2.5665 2.7210 2.7398
4.20 2.5967 2.7662 2.7649
4.22 2.6414 2.8069 2.7837
4.24 2.6952 2.8378 2.7996
4.26 2.7503 2.8559 2.8162
4.28 2.7988 2.8617 2.8360
4.30 2.8350 2.8583 2.8603
4.32 2.8566 2.8503 2.8883
4.34 2.8642 2.8420 2.9178
4.36 2.8602 2.8363 2.9457
4.38 2.8476 2.8342 2.9688
4.40 2.8299 2.8353 2.9855
4.42 2.8111 2.8381 2.9962
4.44 2.7962 2.8414 3.0032
4.46 2.7901 2.8449 3.0100
4.48 2.7964 2.8497 3.0196
4.50 2.8163 2.8579 3.0334
4.52 2.8476 2.8722 3.0513
4.54 2.8862 2.8951 3.0721
4.56 2.9271 2.9278 3.0948
```

Each is summed from zero, a row standing for 0.01 eV on either side, and the table gives the photon energy by which the area reaches each value. Areas are used since the mesh leaves spikes in the curve itself.

| Area under ε₂ from zero (eV) | Reached at rest by (eV) | At 300 K, pattern 1 (eV) | At 300 K, pattern 2 (eV) | Shift (meV) |
| --- | --- | --- | --- | --- |
| 0.01 | 2.441 | 2.194 | 2.253 | −217 ± 30 |
| 0.03 | 2.536 | 2.369 | 2.413 | −145 ± 22 |
| 0.1 | 2.729 | 2.595 | 2.626 | −119 ± 15 |
| 0.3 | 2.940 | 2.841 | 2.874 | −82 ± 16 |
| 1 | 3.386 | 3.286 | 3.321 | −83 ± 18 |
| 3 | 4.267 | 4.189 | 4.206 | −70 ± 9 |

The area in each window, in eV, shows how the motion changes the absorption there.

| Window (eV) | At rest | At 300 K |
| --- | --- | --- |
| 1.5 to 2.0 | 0.0000 | 0.0008 ± 0.0004 |
| 2.0 to 2.5 | 0.0214 | 0.0525 ± 0.0037 |
| 2.5 to 3.0 | 0.3422 | 0.4244 ± 0.0165 |
| 3.0 to 3.5 | 0.8403 | 0.9025 ± 0.0021 |
| 3.5 to 4.0 | 1.0964 | 1.1091 ± 0.0021 |
| 4.0 to 4.5 | 1.3577 | 1.3814 ± 0.0091 |

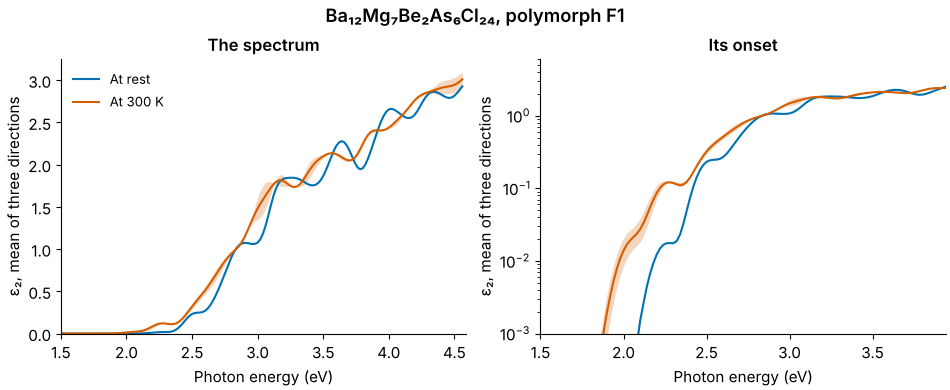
The imaginary part of the permittivity in a supercell of 51 atoms, at rest and displaced as at 300 K, on a linear and a logarithmic scale. The shading spans the two pairs of arrangements. Both curves have the same Gaussian smearing of 0.1 eV.

### Limits

The mesh's least gap at rest is 2.20 eV, against 2.24 eV at the wave vectors where the gap's shift was first followed,
  and 2.07 eV on a later band path. A mesh this coarse can leave false peaks in either curve, and no finer one was tried.

The smallest areas can follow the smearing's tail and each arrangement's outermost levels, whose least gaps on the mesh are 1.97, 2.12, 2.18 and 2.00 eV. Those depend on the supercell's size, so these shifts aren't the gap's.

Electrons and holes don't interact, the gap is that of r²SCAN+rVV10, and spin–orbit coupling, thermal expansion and polar waves longer than the supercell are left out.

The bars are half the difference between two pairs of arrangements, and at least one in the last digit. They cover sampling alone, and two pairs can agree by chance.

The displacements are those of PET-MAD's harmonic phonons, and DFT's restoring work on them is 1.08 times the harmonic one.

### Wall time and hardware

VASP, r²SCAN+rVV10, self-consistent density and optical spectrum of a supercell of 51 atoms: 12 min of wall time in one run, on 60 virtual x86-64 CPUs of shared hosts, with one rank on each or on every other one
VASP, r²SCAN+rVV10, self-consistent density and optical spectrum of a supercell of 51 atoms: a median of 16 min of wall time each (13 to 23 over 4 runs, to the nearest minute), on 16 virtual x86-64 CPUs of shared hosts
